# Phonon polaritons: Na5Zn3CuSi3Se3Cl18, polymorph F1

The nominal charges in Na5Zn3CuSi3Se3Cl18 are Na +1, Zn +2, Cu +1, Si +4, Se -2 and Cl -1.

The state of this polymorph that was run is F1-1.

The modes are from r²SCAN+rVV10, and the response to a field from r²SCAN, in our DFT code.

Light and a polar vibration of the same frequency mix into a phonon polariton. Its wave vector is k = 2πν√ε(ν), where ε(ν) is ε∞ plus each mode's S/(ν₀² − ν²). The strengths S follow from the Born charges and the modes, and are printed in the log of the infrared spectrum.

With ε∞ of 2.888, 2.909 and 2.883 along x, y and z, and without damping, these give the following. A dash marks a negative permittivity, at which no wave travels. Only the diagonal is used, which is approximate in a crystal of this low symmetry.

| cm⁻¹ | ε xx | ε yy | ε zz | k/2π along x, y, z's fields (cm⁻¹) |
| --- | --- | --- | --- | --- |
| 10.4 | 5.05 | 6.25 | 5.40 | 23 26 24 |
| 20.4 | 5.14 | 7.31 | 5.64 | 46 55 48 |
| 30.4 | 5.00 | 4.98 | 4.07 | 68 68 61 |
| 40.4 | 6.37 | 6.95 | 0.80 | 102 107 36 |
| 50.4 | 5.69 | 4.42 | 3.50 | 120 106 94 |
| 60.4 | 5.00 | 3.41 | 6.32 | 135 112 152 |
| 70.4 | 4.90 | 3.95 | 4.78 | 156 140 154 |
| 80.4 | 6.82 | 5.08 | 3.69 | 210 181 154 |
| 90.4 | 5.62 | 5.16 | 5.74 | 214 205 217 |
| 100.4 | 27.16 | 8.47 | 9.09 | 523 292 303 |
| 110.4 | 2.54 | 3.55 | 6.00 | 176 208 270 |
| 120.4 | 13.54 | 5.04 | 2.63 | 443 270 195 |
| 130.4 | 10.74 | 10.14 | 4.83 | 427 415 286 |
| 140.4 | -1.12 | 7.22 | -10.39 | – 377 – |
| 150.4 | -5.71 | 4.22 | 3.34 | – 309 275 |
| 160.4 | -5.02 | -0.18 | -0.37 | – – – |
| 170.4 | 0.43 | -14.49 | 3.94 | 112 – 338 |
| 180.4 | 2.99 | -12.59 | 0.23 | 312 – 87 |
| 190.4 | 12.15 | 6.83 | 23.45 | 664 498 922 |
| 200.4 | -0.47 | -0.16 | -2.05 | – – – |
| 210.4 | -0.89 | 2.21 | -4.14 | – 313 – |
| 220.4 | 6.61 | 3.16 | 0.72 | 567 392 187 |
| 230.4 | -1.05 | 7.70 | 45.00 | – 639 1546 |
| 240.4 | 2.95 | 3.03 | 2.70 | 413 418 395 |
| 250.4 | 1.73 | 4.49 | 3.76 | 329 531 485 |
| 260.4 | 1.66 | 7.64 | -0.44 | 335 720 – |
| 270.4 | 7.63 | 9.70 | 7.37 | 747 842 734 |
| 280.4 | 1.45 | 7.21 | 1.86 | 338 753 382 |
| 290.4 | 3.53 | 1.91 | 6.18 | 545 401 722 |
| 300.4 | 1.30 | 2.70 | 0.79 | 342 494 266 |
| 310.4 | 0.27 | -3.88 | 1.30 | 160 – 354 |
| 320.4 | 1.89 | 1.56 | 1.89 | 440 401 441 |
| 330.4 | 2.16 | 2.14 | 2.12 | 486 483 481 |
| 340.4 | 2.46 | 2.60 | 2.37 | 534 549 524 |
| 350.4 | 2.39 | 2.36 | 2.33 | 542 538 535 |
| 360.4 | 2.49 | 2.48 | 2.45 | 568 568 564 |
| 370.4 | 2.57 | 2.65 | 2.53 | 594 603 589 |
| 380.4 | 2.64 | 2.77 | 2.60 | 618 633 614 |
| 390.4 | 2.70 | 2.86 | 2.67 | 641 660 638 |
| 400.4 | 2.75 | 2.95 | 2.73 | 665 687 662 |
| 410.4 | 2.81 | 3.03 | 2.79 | 688 715 686 |
| 420.4 | 2.86 | 3.12 | 2.85 | 711 742 710 |
| 430.4 | 2.91 | 3.21 | 2.92 | 735 771 735 |
| 440.4 | 2.97 | 3.31 | 2.98 | 759 801 761 |
| 450.4 | 3.03 | 3.43 | 3.06 | 784 834 788 |
| 460.4 | 3.10 | 3.58 | 3.15 | 811 871 817 |
| 470.4 | 3.18 | 3.77 | 3.27 | 839 913 850 |
| 480.4 | 3.29 | 4.05 | 3.43 | 871 966 890 |
| 490.4 | 3.43 | 4.50 | 3.70 | 908 1040 944 |
| 500.4 | 3.67 | 5.49 | 4.35 | 959 1172 1044 |
| 510.4 | 12.76 | 74.17 | 72.55 | 1823 4396 4348 |
| 520.4 | 4.55 | 11.73 | 3.76 | 1110 1782 1009 |
| 530.4 | -32.86 | -1.61 | -3.52 | – – – |
| 540.4 | 2.57 | 0.81 | 3.77 | 866 487 1049 |
| 550.4 | 4.08 | 2.09 | -3.58 | 1111 795 – |
| 560.4 | 7.52 | -0.57 | 2.15 | 1536 – 822 |
| 570.4 | 2.61 | 0.98 | 2.70 | 922 566 937 |
| 580.4 | -6.23 | 1.43 | -3.32 | – 694 – |
| 590.4 | 0.72 | 1.48 | 1.32 | 501 718 679 |
| 600.4 | 1.52 | 1.80 | 1.81 | 740 806 807 |
| 610.4 | 1.84 | 1.96 | 2.02 | 829 855 868 |
| 620.4 | 2.03 | 2.07 | 2.15 | 883 894 910 |
| 630.4 | 2.15 | 2.16 | 2.24 | 925 927 944 |
| 640.4 | 2.24 | 2.23 | 2.31 | 959 956 973 |
| 650.4 | 2.31 | 2.29 | 2.36 | 988 983 999 |
| 660.4 | 2.36 | 2.33 | 2.40 | 1015 1009 1024 |
| 670.4 | 2.41 | 2.37 | 2.44 | 1040 1033 1047 |
| 680.4 | 2.44 | 2.41 | 2.47 | 1064 1056 1070 |
| 690.4 | 2.48 | 2.44 | 2.50 | 1086 1079 1091 |
| 700.4 | 2.50 | 2.47 | 2.52 | 1108 1100 1112 |
| 710.4 | 2.53 | 2.49 | 2.54 | 1129 1122 1133 |
| 720.4 | 2.55 | 2.51 | 2.56 | 1150 1142 1153 |
| 730.4 | 2.57 | 2.53 | 2.58 | 1170 1163 1172 |

Where some of the whole tensor's principal values are negative and others positive the crystal is hyperbolic, and guides light on cones. These are the ranges over which the number of negative values stays the same, leaving out those narrower than 3 cm⁻¹:

| From (cm⁻¹) | To (cm⁻¹) | Signs |
| --- | --- | --- |
| 121 | 125 | one principal value negative |
| 170 | 173 | one principal value negative |
| 209 | 214 | one principal value negative |
| 217 | 221 | one principal value negative |
| 227 | 230 | one principal value negative |
| 237 | 240 | one principal value negative |
| 243 | 248 | one principal value negative |
| 282 | 287 | one principal value negative |
| 309 | 314 | one principal value negative |
| 511 | 516 | one principal value negative |
| 524 | 530 | one principal value negative |
| 537 | 540 | one principal value negative |
| 548 | 554 | one principal value negative |
| 555 | 562 | one principal value negative |
| 564 | 568 | one principal value negative |
| 579 | 585 | one principal value negative |

A flat face binds a surface polariton near where ε rises through −1, and a small sphere resonates where it rises through −2. Taking each axis as if it were isotropic, and leaving out crossings that lie within 1 cm⁻¹ of a mode with strength along that axis:

| Axis | ε = −1 (cm⁻¹) | ε = −2 (cm⁻¹) |
| --- | --- | --- |
| x | 124, 167, 210, 230, 238, 245, 258, 275, 296, 533, 565, 583 | 166, 230, 245, 275, 296, 532, 564, 582 |
| y | 160, 172, 263, 286, 312, 512, 531, 538, 560 | 172, 263, 285, 311, 512, 530, 538, 558 |
| z | 105, 117, 160, 211, 219, 238, 244, 260, 274, 296, 513, 552, 582 | 117, 211, 219, 238, 259, 512, 551, 581 |

With a break of under 0.5 cm⁻¹ taken as none, the widest band in which ε is under −1 is 578.7–583.1 cm⁻¹ along x, 523.9–531.1 cm⁻¹ along y and 255.8–259.8 cm⁻¹ along z. Such a band can end within 1 cm⁻¹ of a mode, and so at a crossing that the table leaves out.

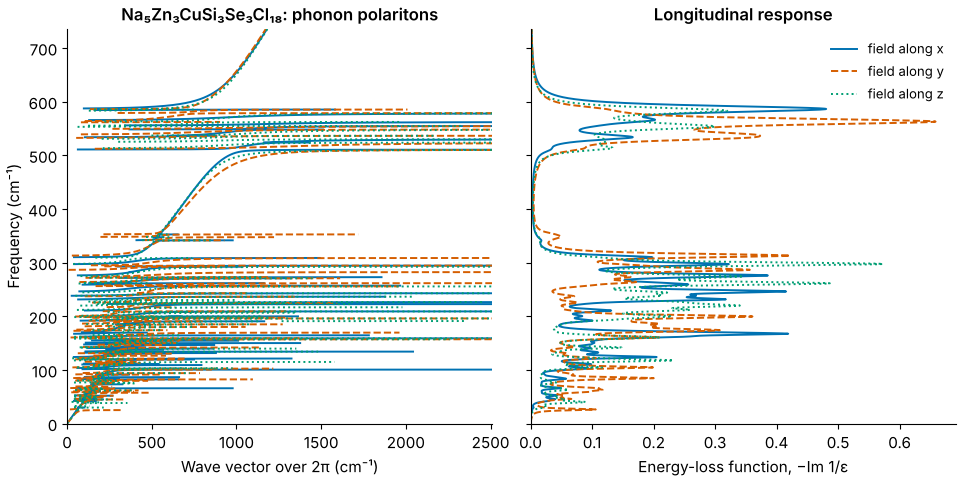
Left: the dispersion of light in polymorph F1 of Na5Zn3CuSi3Se3Cl18, without damping, for a field along each Cartesian axis. No wave travels where a curve is missing. Right: the energy-loss function with the assumed widths, which peaks at the longitudinal frequencies.

The widest ranges over which it is hyperbolic without a break, on a grid with steps of 0.12 cm⁻¹, are 555–568, 579–589 and 524–534 cm⁻¹.
